# Inelastic neutron scattering: K2AgPb3AuO6, polymorph F3

The nominal charges in K2AgPb3AuO6 are K +1, Ag +1, Pb +2, Au +3 and O -2.

The phonons here are calculated in the learned interatomic potential that was used for the structure search.

A neutron that creates a phonon loses that phonon's energy, so the scattering at each momentum transfer Q maps the spectrum. For one mode of angular frequency ω and eigenvector e, the strength is |Σ b·exp(−Q·U·Q/2)·(Q·e)/√m|²·(n + 1)·ħ/(2ω). Σ runs over the primitive cell's N atoms, b is the natural element's coherent scattering length in pymatgen's table, U the atom's mean square displacement, m its mass and n the mode's occupation. The dynamical matrix is taken at Q with the atoms' positions in its phases, so e already holds the phase factor through which the atoms interfere. S(Q, E) is the sum of the strengths in an energy bin, averaged over the directions of Q, and divided by N and by the bin's width. Modes under 0.1 THz are left out.

Polymorph F3 is an ensemble of orderings. This covers ordering F3-20 (P1, 52 atoms), ordering F3-1 (P-1, 52 atoms) and ordering F3-38 (P1, 52 atoms), which stand for 52%, 33% and 15% of its weight at 300 K, each for itself and for any uncalculated orderings that are assigned to it.

## Ordering F3-20

The phonons are the learned potential's, from a supercell of 2548 atoms. In each of 40 shells of Q, 0.25 1/Å thick, 100 vectors were drawn at random. The table gives S(Q, E) in thousandths of fm² per meV and atom, averaged over ranges of Q in 1/Å. Empty rows are skipped. Below the optical modes the scattering comes from few of the vectors, and is the least sure. Warming fills the low modes, but its thermal factor also weakens every one-phonon line, so the warm spectrum can lie under the cold one at high energies.

| Energy (meV) | 20 K, Q 0 to 2 | 20 K, Q 2 to 4 | 20 K, Q 4 to 6 | 20 K, Q 6 to 8 | 20 K, Q 8 to 10 | 300 K, Q 2 to 10 |
| --- | --- | --- | --- | --- | --- | --- |
| 0.0 to 2.0 | 0.4 | 9.7 | 20.5 | 63.2 | 79.3 | 289.0 |
| 2.0 to 4.0 | 1.9 | 35.4 | 87.7 | 197.2 | 273.2 | 611.0 |
| 4.0 to 6.0 | 5.4 | 67.8 | 153.1 | 299.3 | 424.7 | 720.6 |
| 6.0 to 7.9 | 5.8 | 53.5 | 123.6 | 238.6 | 367.8 | 453.0 |
| 7.9 to 9.9 | 4.6 | 38.3 | 97.2 | 179.9 | 278.1 | 279.5 |
| 9.9 to 11.9 | 2.3 | 24.3 | 57.8 | 114.8 | 167.2 | 151.9 |
| 11.9 to 13.9 | 1.5 | 17.8 | 41.9 | 83.0 | 120.6 | 96.0 |
| 13.9 to 15.9 | 1.3 | 12.7 | 28.4 | 59.6 | 79.7 | 60.3 |
| 15.9 to 17.9 | 0.9 | 9.0 | 21.9 | 41.1 | 62.9 | 43.4 |
| 17.9 to 19.9 | 0.9 | 9.5 | 20.4 | 42.2 | 62.4 | 40.4 |
| 19.9 to 21.8 | 1.0 | 8.0 | 19.9 | 38.5 | 62.4 | 32.5 |
| 21.8 to 23.8 | 1.1 | 9.0 | 22.0 | 38.7 | 59.1 | 32.4 |
| 23.8 to 25.8 | 0.9 | 7.2 | 18.4 | 35.1 | 46.0 | 25.6 |
| 25.8 to 27.8 | 1.0 | 8.0 | 19.9 | 35.1 | 48.7 | 25.7 |
| 27.8 to 29.8 | 0.8 | 5.8 | 14.9 | 27.3 | 36.2 | 18.6 |
| 29.8 to 31.8 | 0.5 | 3.6 | 10.4 | 18.6 | 24.0 | 12.5 |
| 31.8 to 33.8 | 1.2 | 7.9 | 23.8 | 42.3 | 58.5 | 28.2 |
| 33.8 to 35.7 | 1.1 | 8.7 | 22.4 | 42.4 | 60.4 | 28.7 |
| 35.7 to 37.7 | 0.6 | 4.9 | 12.7 | 21.8 | 34.5 | 15.5 |
| 37.7 to 39.7 | 2.6 | 20.7 | 51.8 | 96.2 | 130.4 | 62.6 |
| 39.7 to 41.7 | 1.1 | 10.9 | 28.4 | 49.1 | 74.2 | 33.4 |
| 41.7 to 43.7 | 1.2 | 11.7 | 31.3 | 49.9 | 83.6 | 36.9 |
| 43.7 to 45.7 | 0.5 | 5.6 | 15.6 | 26.5 | 43.1 | 18.9 |
| 45.7 to 47.7 | 2.3 | 14.3 | 38.0 | 67.3 | 97.6 | 44.9 |
| 47.7 to 49.6 | 2.8 | 15.1 | 40.4 | 70.3 | 100.8 | 45.7 |
| 49.6 to 51.6 | 1.4 | 7.5 | 22.3 | 35.3 | 54.9 | 23.6 |
| 51.6 to 53.6 | 1.9 | 11.5 | 25.0 | 47.3 | 75.7 | 30.7 |
| 53.6 to 55.6 | 1.4 | 6.3 | 16.6 | 25.8 | 46.4 | 18.0 |
| 55.6 to 57.6 | 1.3 | 6.6 | 16.6 | 27.7 | 41.8 | 17.9 |
| 57.6 to 59.6 | 1.0 | 4.1 | 12.3 | 18.9 | 31.8 | 12.8 |
| 59.6 to 61.6 | 0.7 | 4.7 | 13.0 | 23.8 | 33.2 | 14.1 |
| 61.6 to 63.5 | 0.5 | 3.3 | 8.1 | 16.2 | 24.3 | 9.6 |
| 63.5 to 65.5 | 0.6 | 3.6 | 9.1 | 17.7 | 24.6 | 10.1 |
| 65.5 to 67.5 | 0.2 | 1.0 | 2.2 | 4.4 | 5.9 | 2.4 |
| 67.5 to 69.5 | 0.2 | 1.7 | 4.3 | 8.6 | 11.2 | 4.6 |
| 69.5 to 71.5 | 0.4 | 1.7 | 4.6 | 7.9 | 11.1 | 4.6 |
| 71.5 to 73.5 | 0.4 | 1.7 | 4.4 | 7.0 | 11.6 | 4.3 |
| 73.5 to 75.5 | 1.9 | 8.5 | 22.7 | 41.0 | 56.6 | 22.3 |
| 75.5 to 77.4 | 0.3 | 0.9 | 3.4 | 4.5 | 7.5 | 2.8 |

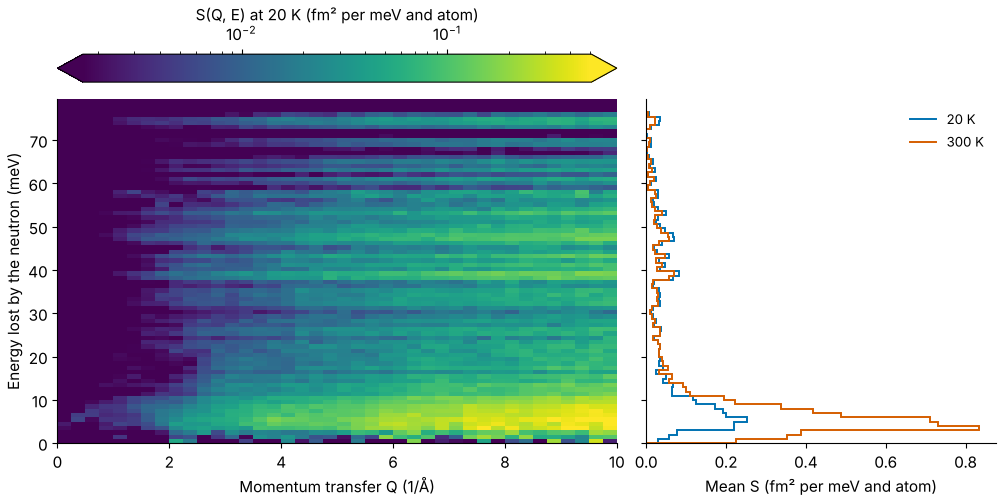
The coherent one-phonon scattering by a powder of ordering F3-20 at 20 K (left, on a logarithmic scale), and its mean over Q from 2 to 10 1/Å at two temperatures (right). The speckle comes from sampling 100 vectors in each shell of Q.

These are the peaks of the mean spectrum at 20 K. A peak is a bin, 0.99 meV wide, that stands over three combined standard errors above the dip between it and any higher one. The search starts after the first bin that lies wholly above 0.1 THz, and at most the ten highest are listed.

| Energy (meV) | THz | S (fm² per meV and atom) | Standard error of S over ten batches of directions |
| --- | --- | --- | --- |
| 5.5 | 1.32 | 0.2516 | ±0.0067 |
| 15.4 | 3.72 | 0.0485 | ±0.0015 |
| 17.4 | 4.20 | 0.0433 | ±0.0012 |
| 26.3 | 6.36 | 0.0362 | ±0.0011 |
| 34.3 | 8.28 | 0.0342 | ±0.0005 |
| 39.2 | 9.48 | 0.0826 | ±0.0030 |
| 41.2 | 9.96 | 0.0476 | ±0.0012 |
| 43.2 | 10.44 | 0.0574 | ±0.0029 |
| 47.2 | 11.40 | 0.0700 | ±0.0018 |
| 53.1 | 12.84 | 0.0507 | ±0.0013 |

## Ordering F3-1

The phonons are the learned potential's, from a supercell of 2288 atoms. In each of 40 shells of Q, 0.25 1/Å thick, 100 vectors were drawn at random. The table gives S(Q, E) in thousandths of fm² per meV and atom, averaged over ranges of Q in 1/Å. Empty rows are skipped. Below the optical modes the scattering comes from few of the vectors, and is the least sure. Warming fills the low modes, but its thermal factor also weakens every one-phonon line, so the warm spectrum can lie under the cold one at high energies.

| Energy (meV) | 20 K, Q 0 to 2 | 20 K, Q 2 to 4 | 20 K, Q 4 to 6 | 20 K, Q 6 to 8 | 20 K, Q 8 to 10 | 300 K, Q 2 to 10 |
| --- | --- | --- | --- | --- | --- | --- |
| 0.0 to 2.0 | 0.4 | 8.4 | 25.9 | 28.4 | 58.2 | 211.7 |
| 2.0 to 4.0 | 2.1 | 38.8 | 96.4 | 209.1 | 287.2 | 647.4 |
| 4.0 to 6.0 | 5.4 | 67.8 | 154.8 | 302.8 | 431.6 | 723.9 |
| 6.0 to 8.0 | 6.0 | 51.2 | 120.5 | 244.8 | 365.1 | 446.8 |
| 8.0 to 10.0 | 4.4 | 37.8 | 94.8 | 174.1 | 271.2 | 268.5 |
| 10.0 to 12.0 | 2.2 | 24.0 | 57.9 | 110.6 | 157.7 | 145.2 |
| 12.0 to 14.0 | 1.5 | 17.4 | 39.8 | 86.4 | 116.5 | 93.8 |
| 14.0 to 16.0 | 1.3 | 13.2 | 27.7 | 56.4 | 79.5 | 59.4 |
| 16.0 to 18.0 | 0.9 | 9.0 | 22.2 | 41.2 | 62.1 | 43.1 |
| 18.0 to 20.0 | 0.9 | 9.3 | 20.3 | 41.3 | 62.0 | 39.7 |
| 20.0 to 22.0 | 1.1 | 8.2 | 20.5 | 40.4 | 63.0 | 32.9 |
| 22.0 to 24.0 | 0.9 | 8.4 | 20.3 | 40.9 | 60.5 | 32.1 |
| 24.0 to 26.0 | 0.9 | 6.4 | 17.3 | 29.7 | 41.3 | 22.4 |
| 26.0 to 28.0 | 1.1 | 8.9 | 20.3 | 34.2 | 47.8 | 25.4 |
| 28.0 to 30.0 | 0.7 | 4.8 | 12.8 | 22.1 | 30.5 | 15.6 |
| 30.0 to 32.0 | 0.5 | 4.0 | 12.7 | 24.5 | 28.1 | 15.1 |
| 32.0 to 34.0 | 1.4 | 9.0 | 27.6 | 52.1 | 66.5 | 33.4 |
| 34.0 to 36.0 | 1.2 | 9.2 | 22.0 | 38.8 | 61.8 | 27.9 |
| 36.0 to 38.0 | 0.5 | 4.9 | 12.7 | 18.1 | 34.1 | 14.3 |
| 38.0 to 40.0 | 2.6 | 20.4 | 51.4 | 98.4 | 130.5 | 62.5 |
| 40.0 to 41.9 | 1.1 | 10.5 | 28.2 | 46.8 | 73.6 | 32.5 |
| 41.9 to 43.9 | 1.2 | 12.5 | 32.3 | 50.7 | 88.2 | 38.2 |
| 43.9 to 45.9 | 0.5 | 4.8 | 13.6 | 25.0 | 39.5 | 17.1 |
| 45.9 to 47.9 | 2.8 | 16.3 | 44.3 | 78.8 | 112.1 | 51.6 |
| 47.9 to 49.9 | 2.1 | 12.5 | 34.2 | 56.0 | 81.3 | 37.1 |
| 49.9 to 51.9 | 1.4 | 6.8 | 22.1 | 34.2 | 53.8 | 22.8 |
| 51.9 to 53.9 | 2.1 | 13.0 | 28.5 | 50.8 | 89.8 | 34.7 |
| 53.9 to 55.9 | 1.3 | 5.2 | 13.1 | 20.1 | 34.3 | 13.8 |
| 55.9 to 57.9 | 1.7 | 7.7 | 20.4 | 35.4 | 50.2 | 22.0 |
| 57.9 to 59.9 | 0.4 | 1.9 | 5.4 | 7.3 | 13.5 | 5.4 |
| 59.9 to 61.9 | 0.9 | 6.8 | 16.9 | 33.6 | 47.3 | 19.6 |
| 61.9 to 63.9 | 0.4 | 2.6 | 5.6 | 12.6 | 16.6 | 6.9 |
| 63.9 to 65.9 | 0.8 | 4.7 | 11.9 | 22.2 | 30.7 | 12.8 |
| 65.9 to 67.9 | 0.1 | 1.1 | 1.9 | 5.0 | 6.3 | 2.6 |
| 67.9 to 69.9 | 0.0 | 0.1 | 0.1 | 0.5 | 0.4 | 0.2 |
| 71.9 to 73.9 | 0.8 | 3.2 | 8.9 | 15.8 | 22.7 | 8.7 |
| 73.9 to 75.9 | 2.0 | 8.7 | 25.6 | 43.0 | 62.7 | 23.9 |
| 75.9 to 77.9 | 0.0 | 0.1 | 0.3 | 0.2 | 0.7 | 0.2 |

These are the peaks of the mean spectrum at 20 K. A peak is a bin, 1.00 meV wide, that stands over three combined standard errors above the dip between it and any higher one. The search starts after the first bin that lies wholly above 0.1 THz, and at most the ten highest are listed.

| Energy (meV) | THz | S (fm² per meV and atom) | Standard error of S over ten batches of directions |
| --- | --- | --- | --- |
| 5.5 | 1.33 | 0.2418 | ±0.0082 |
| 17.5 | 4.23 | 0.0456 | ±0.0009 |
| 33.5 | 8.09 | 0.0500 | ±0.0017 |
| 38.5 | 9.30 | 0.0902 | ±0.0030 |
| 41.4 | 10.02 | 0.0449 | ±0.0013 |
| 43.4 | 10.51 | 0.0577 | ±0.0026 |
| 47.4 | 11.47 | 0.0664 | ±0.0010 |
| 53.4 | 12.92 | 0.0469 | ±0.0024 |
| 57.4 | 13.89 | 0.0380 | ±0.0015 |
| 74.4 | 17.99 | 0.0508 | ±0.0016 |

## Ordering F3-38

The phonons are the learned potential's, from a supercell of 2548 atoms. In each of 40 shells of Q, 0.25 1/Å thick, 100 vectors were drawn at random. The table gives S(Q, E) in thousandths of fm² per meV and atom, averaged over ranges of Q in 1/Å. Empty rows are skipped. Below the optical modes the scattering comes from few of the vectors, and is the least sure. Warming fills the low modes, but its thermal factor also weakens every one-phonon line, so the warm spectrum can lie under the cold one at high energies.

| Energy (meV) | 20 K, Q 0 to 2 | 20 K, Q 2 to 4 | 20 K, Q 4 to 6 | 20 K, Q 6 to 8 | 20 K, Q 8 to 10 | 300 K, Q 2 to 10 |
| --- | --- | --- | --- | --- | --- | --- |
| 0.0 to 2.0 | 0.4 | 9.6 | 20.6 | 58.5 | 91.7 | 301.7 |
| 2.0 to 4.0 | 1.9 | 35.1 | 85.9 | 197.7 | 268.4 | 603.5 |
| 4.0 to 5.9 | 5.3 | 66.7 | 152.3 | 290.2 | 421.5 | 712.6 |
| 5.9 to 7.9 | 5.8 | 53.6 | 121.9 | 241.8 | 364.8 | 454.5 |
| 7.9 to 9.9 | 4.9 | 39.0 | 101.0 | 186.1 | 286.7 | 290.4 |
| 9.9 to 11.9 | 2.3 | 24.4 | 57.9 | 113.9 | 167.0 | 152.1 |
| 11.9 to 13.9 | 1.4 | 17.5 | 40.7 | 81.9 | 117.9 | 94.6 |
| 13.9 to 15.9 | 1.3 | 12.8 | 28.7 | 59.6 | 80.5 | 60.7 |
| 15.9 to 17.8 | 0.9 | 9.5 | 22.9 | 42.6 | 66.3 | 45.5 |
| 17.8 to 19.8 | 0.9 | 9.1 | 19.6 | 41.2 | 61.4 | 39.3 |
| 19.8 to 21.8 | 0.9 | 7.5 | 18.7 | 36.4 | 56.8 | 30.5 |
| 21.8 to 23.8 | 1.0 | 8.3 | 21.3 | 36.0 | 57.6 | 31.3 |
| 23.8 to 25.8 | 1.0 | 8.4 | 20.5 | 40.8 | 52.9 | 29.9 |
| 25.8 to 27.8 | 0.9 | 7.3 | 18.2 | 31.7 | 46.0 | 23.8 |
| 27.8 to 29.7 | 0.7 | 5.3 | 13.0 | 24.4 | 30.7 | 16.5 |
| 29.7 to 31.7 | 1.0 | 6.4 | 18.5 | 33.0 | 45.8 | 22.8 |
| 31.7 to 33.7 | 1.0 | 7.5 | 21.8 | 39.9 | 52.7 | 26.6 |
| 33.7 to 35.7 | 1.1 | 8.9 | 23.8 | 42.9 | 63.3 | 29.5 |
| 35.7 to 37.7 | 0.5 | 4.1 | 10.6 | 17.0 | 28.4 | 12.6 |
| 37.7 to 39.7 | 2.6 | 20.3 | 50.6 | 94.9 | 127.6 | 61.6 |
| 39.7 to 41.6 | 1.0 | 10.4 | 26.9 | 47.1 | 72.2 | 32.1 |
| 41.6 to 43.6 | 1.3 | 12.1 | 32.7 | 52.6 | 87.1 | 38.6 |
| 43.6 to 45.6 | 0.5 | 5.6 | 15.7 | 25.8 | 41.6 | 18.5 |
| 45.6 to 47.6 | 2.1 | 13.6 | 36.1 | 65.4 | 94.4 | 43.4 |
| 47.6 to 49.6 | 2.9 | 15.6 | 42.4 | 71.5 | 102.4 | 47.0 |
| 49.6 to 51.6 | 1.4 | 7.8 | 22.1 | 36.1 | 56.5 | 24.1 |
| 51.6 to 53.5 | 1.8 | 11.7 | 25.5 | 47.8 | 76.6 | 31.3 |
| 53.5 to 55.5 | 1.3 | 6.1 | 16.2 | 25.5 | 43.8 | 17.5 |
| 55.5 to 57.5 | 1.3 | 6.5 | 15.5 | 26.0 | 42.7 | 17.4 |
| 57.5 to 59.5 | 1.2 | 4.8 | 14.8 | 22.9 | 36.2 | 15.1 |
| 59.5 to 61.5 | 0.4 | 3.1 | 8.2 | 14.7 | 21.9 | 9.0 |
| 61.5 to 63.5 | 0.4 | 2.6 | 6.5 | 13.3 | 16.9 | 7.4 |
| 63.5 to 65.4 | 0.7 | 4.3 | 11.2 | 21.6 | 32.1 | 12.7 |
| 65.4 to 67.4 | 0.1 | 0.4 | 0.6 | 1.7 | 2.8 | 1.0 |
| 67.4 to 69.4 | 0.7 | 4.3 | 11.2 | 20.6 | 27.5 | 11.5 |
| 69.4 to 71.4 | 0.4 | 2.1 | 5.4 | 10.2 | 14.5 | 5.7 |
| 71.4 to 73.4 | 0.3 | 1.2 | 3.7 | 5.9 | 8.7 | 3.5 |
| 73.4 to 75.4 | 1.7 | 7.6 | 20.0 | 35.9 | 50.7 | 20.0 |
| 75.4 to 77.3 | 0.3 | 1.1 | 4.1 | 5.7 | 8.8 | 3.5 |

These are the peaks of the mean spectrum at 20 K. A peak is a bin, 0.99 meV wide, that stands over three combined standard errors above the dip between it and any higher one. The search starts after the first bin that lies wholly above 0.1 THz, and at most the ten highest are listed.

| Energy (meV) | THz | S (fm² per meV and atom) | Standard error of S over ten batches of directions |
| --- | --- | --- | --- |
| 5.5 | 1.32 | 0.2487 | ±0.0074 |
| 15.4 | 3.72 | 0.0484 | ±0.0015 |
| 17.4 | 4.20 | 0.0458 | ±0.0013 |
| 34.2 | 8.27 | 0.0391 | ±0.0012 |
| 39.2 | 9.47 | 0.0792 | ±0.0027 |
| 43.1 | 10.43 | 0.0592 | ±0.0030 |
| 47.1 | 11.39 | 0.0732 | ±0.0015 |
| 53.0 | 12.83 | 0.0522 | ±0.0014 |
| 58.0 | 14.03 | 0.0335 | ±0.0017 |
| 73.9 | 17.86 | 0.0347 | ±0.0007 |

## Limits

As a test, six supercells were drawn from the harmonic phonons' own distribution of displacements, with zero-point motion. This is the rms force that the harmonic constants miss in them, as a share of the whole, at the first of 100, 300 and 600 K where it passes 40%. The test's supercell is smaller than the phonons', and has harmonic constants of its own. A large share need not shift an element's mean frequency much.

| T (K) | All atoms of ordering F3-20 | O | K | Ag | Au | Pb |
| --- | --- | --- | --- | --- | --- | --- |
| 600 | 42% | 43% | 47% | 33% | 29% | 45% |

| T (K) | All atoms of ordering F3-1 | O | K | Ag | Au | Pb |
| --- | --- | --- | --- | --- | --- | --- |
| 600 | 42% | 42% | 42% | 31% | 30% | 47% |

| T (K) | All atoms of ordering F3-38 | Pb | K | Ag | O | Au |
| --- | --- | --- | --- | --- | --- | --- |
| 600 | 46% | 52% | 44% | 28% | 47% | 30% |

The bars cover the sampling alone. Incoherent scattering, absorption, scattering by several phonons and the modes' widths are left out, as is which Q and E an instrument can reach. With the force constants interpolated between the supercell's own wave vectors, ordering F3-20 has imaginary modes down to 0.27i THz, which are left out of any sum that meets them. At q = (0, 1/6, −1/6) in the conventional cell's reciprocal axes, interpolation gives 0.27i THz, and a supercell that holds that wave vector gives 0.41 THz. So that mode is an artefact of the interpolation. With the force constants interpolated between the supercell's own wave vectors, ordering F3-1 has imaginary modes down to 0.09i THz, which are left out of any sum that meets them. At q = (−1/26, −1/26, 1/26) in the primitive cell's reciprocal axes, interpolation gives 0.09i THz, and a supercell that holds that wave vector gives 0.26 THz. So that mode is an artefact of the interpolation. With the force constants interpolated between the supercell's own wave vectors, ordering F3-38 has imaginary modes down to 0.27i THz, which are left out of any sum that meets them. At q = (0, 1/6, −1/6) in the conventional cell's reciprocal axes, interpolation gives 0.27i THz, and a supercell that holds that wave vector gives 0.41 THz. So that mode is an artefact of the interpolation. In ordering F3-20 42% of the rms force at 600 K isn't harmonic, so its values at that temperature and above are rough. In ordering F3-1 42% of the rms force at 600 K isn't harmonic, so its values at that temperature and above are rough. In ordering F3-38 46% of the rms force at 600 K isn't harmonic, so its values at that temperature and above are rough. No separate long-range electric term is added to the phonons, so the splitting of longitudinal from transverse optical modes is missing at Γ and rough near it.
